# The statistical mechanics of K3CrB2O6

The nominal charges in K3CrB2O6 are K +1, Cr +3, B +3 and O -2. This works out the orderings within each of its polymorphs, which polymorph is lowest at each temperature, and whether it would split into other compounds. These energies come from a learned interatomic potential, not from DFT, and are for static structures at zero pressure. Heights are in meV per atom above the lowest state that the search found. A structure is given by its space group, its conventional cell in Å and degrees, and one atom of each site, with its Wyckoff position and fractional coordinates. Wave vectors and meshes refer to the primitive cell that was calculated, which isn't always the one printed. An atom's neighbours are those within 1.2 times the distance of its nearest, with each distance scaled by the two atoms' covalent radii, and any within the sum of those radii.

## Exchanges

The energy in eV to exchange two atoms and relax, from the cheapest to the dearest exchange tried:
In S1, in a cell of 48 atoms: B with Cr, 2.85 to 4.71; K with Cr, 3.28 to 5.05.
In S2, in a cell of 48 atoms: B with Cr, 2.94 to 5.21; K with Cr, 2.48 to 4.77.
In S3, in a cell of 48 atoms: B with Cr, 3.39 to 4.55; K with Cr, 2.47 to 5.02.
In S4, in a cell of 48 atoms: B with Cr, 3.09 to 4.31; K with Cr, 3.33 to 4.55.
In S5, in a cell of 48 atoms: B with Cr, 2.34 to 4.17; K with Cr, 2.76 to 4.74.
In S6, in a cell of 48 atoms: B with Cr, 3.16 to 4.37; K with Cr, 1.83 to 4.35.
In S7, in a cell of 48 atoms: B with Cr, 1.93 to 4.46; K with Cr, 1.68 to 4.53.
In S8, in a cell of 48 atoms: B with Cr, 2.23 to 4.60; K with Cr, 1.87 to 4.88.
In S9, in a cell of 48 atoms: B with Cr, 2.80 to 3.49; K with Cr, 2.07 to 5.36.
In S10, in a cell of 48 atoms: B with Cr, 1.88 to 5.11; K with Cr, 1.35 to 5.43.
In S11, in a cell of 48 atoms: B with Cr, 3.14 to 4.33; K with Cr, 1.84 to 4.38.
In S12, in a cell of 48 atoms: B with Cr, 1.92 to 4.58; K with Cr, 1.34 to 5.19.

## Competing phases

140 phases of these elements were relaxed in the same potential. They are known or predicted structures, some with an element swapped. The lowest mixture of them with the composition K3CrB2O6, by shares of the atoms, with formation energies in eV per atom:
0.3333 of KCrO2 (P63/mmc), -2.0796
0.6667 of KBO2 (R-3c), -2.5449
The mixture's formation energy is -2.3898 and that of the lowest state of K3CrB2O6 is -2.3742 eV per atom, so the crystal lies 15.6 meV/atom above the mixture at 0 K, without zero-point energy. At 0 K in this potential, K3CrB2O6 is unstable against decomposition into KCrO2 and KBO2. A competing phase that the list lacks would raise that height.

Other phases, with the space group that each started in, its formation energy in eV per atom and its height in meV per atom above that mixture's plane, which isn't unique, as the mixture has fewer phases than elements:
Cr (Im-3m) 0.000, 0
K4B2O5 (C2/c) -2.299, 0
KCrO2 (R-3m) -2.079, +1
K3BO3 (P21/c) -2.148, +10
KCr3O5 (C2/m) -2.211, +14
KCr5O8 (C2/m) -2.214, +53
Cr2O3 (R-3c) -2.282, +59
K2B4O7 (P-1) -2.659, +94
Cr2O3 (Pbcn) -2.238, +104
Cr2O3 (Ia-3) -2.227, +114
K2Cr3O6 (C2/m) -2.106, +116
Cr2O3 (R-3) -2.212, +129
Cr (Pm-3n) 0.131, +131
Cr3BO6 (Pnma) -2.383, +144
Cr3O4 (I41/amd) -2.083, +146
K2CrO3 (C2/c) -1.972, +150
K4CrO4 (P-1) -1.805, +158
KB3O5 (C2/c) -2.683, +163
KB3O5 (P21/c) -2.679, +167
K3CrO4 (Pnma) -1.952, +192
K5B19O31 (C2/c) -2.688, +201
CrBO3 (R-3c) -2.509, +204
K2CrO3 (C2/c) -1.917, +206
K3CrO3 (P21/c) -1.671, +222
KCr2O4 (P-1) -2.078, +225
K3CrO4 (I-42m) -1.889, +255
KB5O8 (Pbca) -2.674, +257
K4CrO4 (Cmcm) -1.705, +257
KCr2O4 (Pnma) -2.030, +274
Cr3O5 (C2/c) -2.140, +298
K4Cr2O7 (C2/m) -1.949, +310
Cr2B (I4/mcm) -0.309, +311
Cr2B (Fddd) -0.308, +312
Cr5B3 (I4/mcm) -0.358, +340
CrB4O7 (Cmcm) -2.546, +350
K2CrO4 (P21/c) -2.025, +351
K2CrO4 (Pnma) -2.025, +352
K2CrO4 (C2/m) -2.017, +360
KCr4O8 (I4/m) -2.080, +361
Cr (Cmcm) 0.366, +366
Cr3B2 (P4/mbm) -0.369, +376
Cr4O7 (P-1) -2.086, +397
B2O3 (Cmc21) -2.651, +434
K2BO3 (P63/mmc) -1.996, +437
B2O3 (P3121) -2.640, +445
Cr5O9 (P-1) -2.057, +451
K2O (Fm-3m) -1.182, +462
K2O (Pbca) -1.182, +462
K2O (Immm) -1.182, +462
CrB (I41/amd) -0.464, +467
CrB (Cmcm) -0.463, +468
KCr4O8 (C2/m) -1.969, +472
Cr6O11 (P-1) -2.040, +485
CrB (Pnma) -0.440, +490
K9O2 (P21/m) -0.622, +508
Cr7O13 (P-1) -2.028, +508
K6O (P63/m) -0.488, +510
K3O (P-1) -0.850, +511
K (Fm-3m) 0.000, +514
K (P63/mmc) 0.001, +515
K (R-3m) 0.001, +515
K (Im-3m) 0.003, +517
Cr6O11 (P63/mmc) -2.005, +520
K13O2 (P-1) -0.443, +522
K7O (P-6m2) -0.414, +523
KCrO3 (Pbcm) -1.910, +534
K3O (P63/mcm) -0.826, +535
Cr5B6 (Cmmm) -0.423, +592
CrO2 (P42/mnm) -1.962, +640
CrO2 (Pnnm) -1.962, +640
CrO2 (P-421m) -1.962, +640
Cr3B4 (Immm) -0.401, +662
K2Cr2O7 (P-1) -1.886, +691
K2Cr2O7 (C2/c) -1.885, +691
K2Cr2O7 (P-1) -1.884, +693
K2Cr3O9 (P21/m) -1.875, +707
K2Cr2O7 (C2/m) -1.859, +718
K3Cr5O14 (P31m) -1.831, +723
K3Cr2O8 (P21/m) -1.797, +723
K3Cr2O8 (P21/m) -1.796, +724
CrO2 (Pnma) -1.866, +736
Cr2B3 (Cmcm) -0.372, +745
KCr3O8 (C2/m) -1.865, +780
KCr3O8 (P21/m) -1.789, +855
CrB2 (R-3m) -0.349, +891
CrB2 (P63/mmc) -0.349, +892
K2Cr3O10 (P21/c) -1.774, +896
CrB2 (P6/mmm) -0.294, +947
KO (Cmce) -1.216, +992
KO (Immm) -1.215, +993
K2Cr4O13 (Pc) -1.713, +1011
KO (P-62m) -1.196, +1012
Cr5O12 (Pbcn) -1.727, +1028
Cr2O5 (Pmmn) -1.669, +1118
Cr2O5 (Cmcm) -1.647, +1141
Cr2O5 (P-1) -1.615, +1172
CrB3 (R-3m) -0.200, +1196
Cr8O21 (P-1) -1.620, +1206
CrB4 (Pnnm) -0.256, +1233
CrB4 (Immm) -0.248, +1241
Cr3O8 (Pnnm) -1.572, +1266
Cr3O8 (C2/m) -1.558, +1280
Cr3O8 (C2/m) -1.517, +1321
B6O (R-3m) -0.770, +1382
CrO3 (Ama2) -1.461, +1466
B36O5 (P-1) -0.641, +1469
CrO3 (C2/c) -1.456, +1470
B84O11 (P1) -0.605, +1493
CrO3 (P-1) -1.417, +1510
B8O (P21/m) -0.577, +1511
B8O (Cm) -0.577, +1511
B8O (Pm) -0.577, +1512
K2O3 (I-43d) -0.999, +1548
KB6 (Pm-3m) -0.022, +1647
K3B20 (Cmmm) -0.026, +1659
KB15 (Imma) -0.013, +1764
K2B29 (Imm2) 0.052, +1826
B (R-3m) 0.000, +1861
KO2 (Immm) -0.906, +1867
KO2 (C2/m) -0.903, +1870
KO2 (I4/mmm) -0.903, +1870
KO2 (P21/c) -0.894, +1878
B (Pnnm) 0.027, +1888
B (R-3m) 0.051, +1912
B (P42/nnm) 0.135, +1997
KO3 (I4/mcm) -0.628, +2427
KO3 (Imm2) -0.613, +2442
KO4 (Immm) -0.486, +2739
K2O9 (P21/c) -0.427, +2859
KO8 (P1) -0.233, +3292
KO8 (Cm) -0.214, +3311
KO8 (C2) -0.200, +3326
O2 (C2/m) 0.000, +3902
O2 (P41212) 0.003, +3905

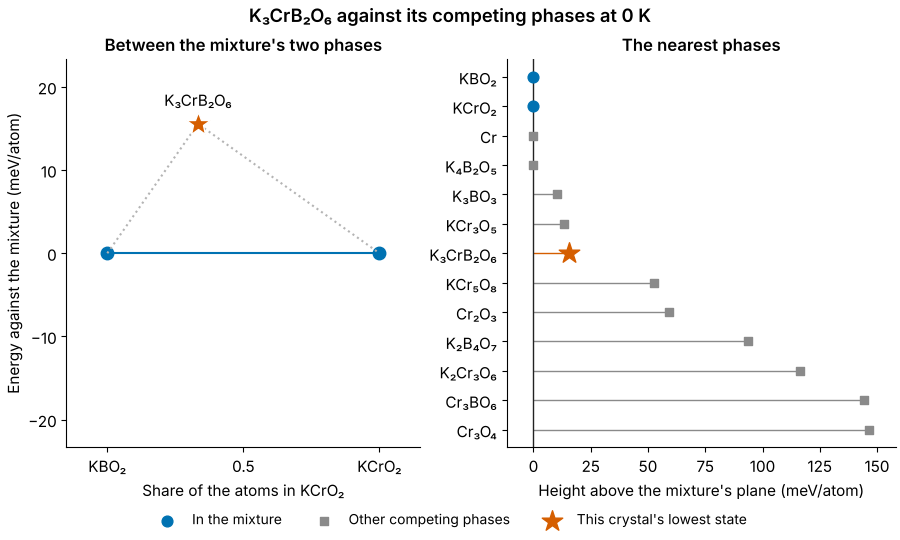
At 0 K the lowest state of K3CrB2O6 lies 15.6 meV/atom above the lowest mixture of the competing phases that were tried, which by shares of the atoms is 67% KBO2 and 33% KCrO2. On the right, the lowest form of each nearby phase is set against a plane through the mixture's energies. With fewer phases than elements that plane isn't unique, so the other phases' heights depend on its choice.

## The polymorphs against temperature

A polymorph is one ordered structure, or one framework with all its orderings, and states of nearly the same structure count as one. Its free energy is its static energy, with the free energy of its own orderings if it has any, plus harmonic vibrations, which for a framework are interpolated between those of up to three orderings. The symmetry copies of a framework's lowest ordering don't count as entropy in it. Polymorphs don't mix: at each temperature the crystal takes the one of lowest free energy. The harmonic estimate flatters floppy frameworks, above all when hot, and knows nothing of melting. Orderings are worked out for only a few frameworks at most, so any other polymorph has no entropy of mixing, and its free energy is an upper bound.

In this potential, at 100 and 200 K K3CrB2O6 is unstable, and would split into KBO2 and KCrO2; at 300, 450, 600, 750 and 900 K it is unstable, and would split into K4B2O5, KBO2 and KCr3O5. The products are the lowest mixture of the competing phases at each temperature, as ordered harmonic solids or ideal gases at 1 bar. There are no liquids, so a temperature at which a gas appears is rough. They form no solid solutions, which flatters a hot crystal. Nothing here says how fast it would split.

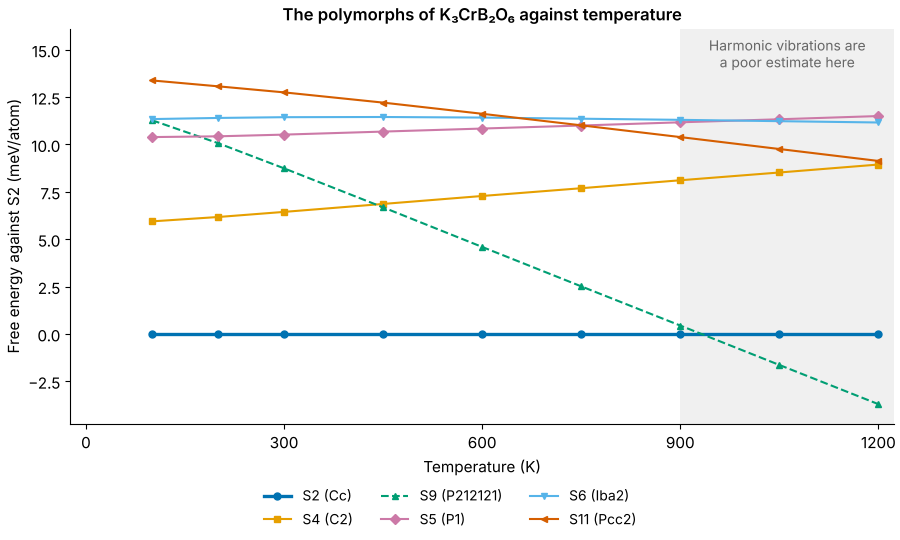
The free energies of the 6 polymorphs that come nearest to the lowest at some temperature up to 900 K, each with harmonic vibrations and any orderings of its own. The lowest is S2 from 100 to 900 K. The next is S4 at 300 K, 6.4 meV/atom higher, and S9 at 900 K, 0.4 meV/atom higher. Dashed lines are rough: S9 owes much to soft modes, where the harmonic estimate is poor.

